# Bound pairs of defects: MnSnN6O18, polymorph S1

The nominal charges in MnSnN6O18 are Mn +4, Sn +2, N +5 and O -2.

Defects of opposite charge attract, and two antisites that undo each other can sit side by side. So the cheapest neutral exchanges or pairs of vacancies were put in one cell and relaxed, the first on its chosen site and the second on the nearest site of its kind. A vacancy near its own interstitial wasn't tried. Such a pair may heal, but where it doesn't it can be much cheaper than the two apart. Such a cell is neutral, but its dipole still meets its images. That is taken away as for two point charges, of the size that the two have when apart, in the static permittivity, and half of it joins the error bar, taken at their nominal charges if those are larger.

The supercell of 78 atoms, the settings of VASP's r²SCAN+rVV10+U, the formation energy and the crystal's chemical potentials are those of the native point defects. There the perfect cell's energy was −627.8584 eV, and the band edges gave E_v = 0.800 eV and a gap of 2.46 eV.

## The O vacancy with the Sn vacancy

The two sites are 3.20 Å apart in the perfect crystal. VASP printed this energy after each step of the relaxation, in eV, and then these last iterations.

```
   1 F= -.58697642E+03 E0= -.58697642E+03  d E =-.234520E-08  mag=    11.0028
   1 F= -.58840343E+03 E0= -.58840343E+03  d E =-.588403E+03  mag=    11.0009
   2 F= -.58342820E+03 E0= -.58342812E+03  d E =-.583428E+03  mag=    10.9995
   3 F= -.58895348E+03 E0= -.58895348E+03  d E =-.588953E+03  mag=    11.0030
   4 F= -.58895161E+03 E0= -.58895085E+03  d E =-.588952E+03  mag=    11.0006
   5 F= -.58798581E+03 E0= -.58798392E+03  d E =-.587986E+03  mag=    11.0003
   6 F= -.58952742E+03 E0= -.58952692E+03  d E =-.589527E+03  mag=    10.9997
   7 F= -.58646961E+03 E0= -.58646951E+03  d E =-.586470E+03  mag=    11.0010
   8 F= -.58969855E+03 E0= -.58969831E+03  d E =-.589699E+03  mag=    11.0008
   9 F= -.58935839E+03 E0= -.58935763E+03  d E =-.589358E+03  mag=    11.0001
  10 F= -.58986941E+03 E0= -.58986925E+03  d E =-.589869E+03  mag=    11.0005
  11 F= -.58906037E+03 E0= -.58906022E+03  d E =-.589060E+03  mag=    10.9995
  12 F= -.58987156E+03 E0= -.58987102E+03  d E =-.589872E+03  mag=    11.0003
  13 F= -.58938919E+03 E0= -.58938864E+03  d E =-.589389E+03  mag=    10.9999
  14 F= -.58991934E+03 E0= -.58991897E+03  d E =-.589919E+03  mag=    11.0005
  15 F= -.58960618E+03 E0= -.58960613E+03  d E =-.589606E+03  mag=    11.0002
  16 F= -.58994883E+03 E0= -.58994830E+03  d E =-.589949E+03  mag=    11.0003
  17 F= -.58952767E+03 E0= -.58952744E+03  d E =-.589528E+03  mag=    10.9997
  18 F= -.58993381E+03 E0= -.58993324E+03  d E =-.589934E+03  mag=    11.0000
  19 F= -.58974103E+03 E0= -.58974091E+03  d E =-.589741E+03  mag=    10.9996
  20 F= -.58995903E+03 E0= -.58995881E+03  d E =-.589959E+03  mag=    11.0000
  21 F= -.58983379E+03 E0= -.58983363E+03  d E =-.589834E+03  mag=    11.0000
  22 F= -.59005599E+03 E0= -.59005573E+03  d E =-.590056E+03  mag=    10.9999
  23 F= -.58979188E+03 E0= -.58979162E+03  d E =-.589792E+03  mag=    10.9999
  24 F= -.59009356E+03 E0= -.59009340E+03  d E =-.590094E+03  mag=    10.9999
  25 F= -.59005753E+03 E0= -.59005742E+03  d E =-.590058E+03  mag=    10.9999
  26 F= -.59011452E+03 E0= -.59011440E+03  d E =-.590115E+03  mag=    11.0001
  27 F= -.59008349E+03 E0= -.59008346E+03  d E =-.590083E+03  mag=    11.0000
  28 F= -.59012355E+03 E0= -.59012347E+03  d E =-.590124E+03  mag=    11.0000
  29 F= -.59008907E+03 E0= -.59008906E+03  d E =-.590089E+03  mag=    11.0000
  30 F= -.59012451E+03 E0= -.59012450E+03  d E =-.590125E+03  mag=    11.0000
  31 F= -.59009344E+03 E0= -.59009344E+03  d E =-.590093E+03  mag=    11.0000
  32 F= -.59012034E+03 E0= -.59012034E+03  d E =-.590120E+03  mag=    11.0000
  33 F= -.59009844E+03 E0= -.59009844E+03  d E =-.590098E+03  mag=    11.0000
  34 F= -.59011295E+03 E0= -.59011294E+03  d E =-.590113E+03  mag=    11.0000
  35 F= -.59009836E+03 E0= -.59009836E+03  d E =-.590098E+03  mag=    11.0000
   1 F= -.59009850E+03 E0= -.59009850E+03  d E =-.268492E-06  mag=    11.0000
   1 F= -.59012448E+03 E0= -.59012447E+03  d E =-.234053E-04  mag=    11.0000

       N       E                     dE             d eps       ncg     rms          rms(c)
...
DAV:   6    -0.590126660148E+03    0.16297E-01   -0.12920E-01  1256   0.111E+00    0.124E+00
DAV:   7    -0.590127320481E+03   -0.66033E-03   -0.33749E-02  1272   0.685E-01    0.880E-01
DAV:   8    -0.590124902264E+03    0.24182E-02   -0.19955E-02  1304   0.489E-01    0.435E-01
DAV:   9    -0.590124668111E+03    0.23415E-03   -0.47977E-03  1208   0.221E-01    0.233E-01
DAV:  10    -0.590124572720E+03    0.95391E-04   -0.20292E-03  1152   0.147E-01    0.109E-01
DAV:  11    -0.590124480247E+03    0.92473E-04   -0.58660E-04   888   0.850E-02
   1 F= -.59012448E+03 E0= -.59012447E+03  d E =-.234053E-04  mag=    11.0000

  free  energy   TOTEN  =      -590.12448025 eV
  energy  without entropy=     -590.12445684  energy(sigma->0) =     -590.12446854
```

With the other k-point the same atoms gave this.

```
   1 F= -.59014338E+03 E0= -.59014330E+03  d E =-.152754E-03  mag=    11.0001
```

Among the native defects, the two relaxed states gave these values.

| State | E_defect − E_perfect (eV) | Far atoms' constant (V) | E_corr (eV) | E_f against the pure elements, at E_F = 0 (eV) |
|---|---|---|---|---|
| O vacancy at +1 | 5.856 | 0.233 | 0.182 | 1.16 |
| Sn vacancy at −1 | 32.177 | 0.787 | 1.202 | 8.24 |

The pair's cell lies −590.1245 − (−627.8584) = 37.734 eV from the perfect one, and its largest force ended at 0.217 eV/Å. The relaxation and the second sampling of k took 42 min of wall time on 16 CPU cores. Far apart the two are cheapest at charges +1 and −1, where they cost (5.856) + (0.182) + (32.177) + (1.202) = 39.416 eV, counting each one's difference and its correction. Two such point charges attract by 0.967 eV among their images and by 0.900 eV alone, so +0.067 eV is added to the pair's cell. Their binding energy is 39.416 − (37.801) = 1.62 ± 0.39 eV, where a positive value means that they attract. The error bar covers the k-points, the corrections and the three relaxations, and leaves out strain between images and the functional. With the removed atoms returned to their reservoirs, the pair costs 1.64 eV when O-rich and 2.06 eV when O-poor.

At the undoped crystal's Fermi level at 600 K a lone defect can take another charge. In their lowest charges there, the two cost 2.70 eV when O-rich and 3.08 eV when O-poor, so against those the neutral pair is bound by 1.06 and 1.02 eV. A charged pair wasn't tried, and could bind more.

## The Mn-on-N antisite with the N-on-Mn antisite

The two sites are 3.01 Å apart in the perfect crystal. VASP printed this energy after each step of the relaxation, in eV, and then these last iterations.

```
   1 F= -.59958123E+03 E0= -.59958123E+03  d E =-.206677E-33  mag=    12.9984
   1 F= -.61523297E+03 E0= -.61523297E+03  d E =-.615233E+03  mag=    10.9809
   2 F= -.61551094E+03 E0= -.61551094E+03  d E =-.615511E+03  mag=    11.0008
   3 F= -.61617851E+03 E0= -.61617851E+03  d E =-.616179E+03  mag=    11.0005
   4 F= -.61747856E+03 E0= -.61747856E+03  d E =-.617479E+03  mag=    11.0009
   5 F= -.61854286E+03 E0= -.61854286E+03  d E =-.618543E+03  mag=    11.0006
   6 F= -.60900037E+03 E0= -.60900037E+03  d E =-.609000E+03  mag=    10.9998
   7 F= -.61925621E+03 E0= -.61925621E+03  d E =-.619256E+03  mag=    10.9994
   8 F= -.61971285E+03 E0= -.61971285E+03  d E =-.619713E+03  mag=    11.0001
   9 F= -.62005339E+03 E0= -.62005339E+03  d E =-.620053E+03  mag=    11.0000
  10 F= -.61994468E+03 E0= -.61994468E+03  d E =-.619945E+03  mag=    11.0000
  11 F= -.62114822E+03 E0= -.62114822E+03  d E =-.621148E+03  mag=    11.0000
  12 F= -.62034989E+03 E0= -.62034989E+03  d E =-.620350E+03  mag=    11.0000
  13 F= -.62160649E+03 E0= -.62160649E+03  d E =-.621606E+03  mag=    11.0000
  14 F= -.62123871E+03 E0= -.62123871E+03  d E =-.621239E+03  mag=    11.0000
  15 F= -.62191096E+03 E0= -.62191096E+03  d E =-.621911E+03  mag=    11.0000
   1 F= -.62131608E+03 E0= -.62131608E+03  d E =-.212840E-14  mag=    11.0000
   1 F= -.62194089E+03 E0= -.62194089E+03  d E =-.143961E-25  mag=    10.9998
   1 F= -.62150992E+03 E0= -.62150992E+03  d E =-.515152E-36  mag=    11.0021
   1 F= -.62192520E+03 E0= -.62192520E+03  d E =-.762825E-11  mag=    11.0004
   1 F= -.62134613E+03 E0= -.62134613E+03  d E =-.703473E-17  mag=    11.0000
   1 F= -.62220728E+03 E0= -.62220728E+03  d E =-.989301E-62  mag=    11.0001
   1 F= -.62222196E+03 E0= -.62222196E+03  d E =-.859644E-54  mag=    11.0000
   1 F= -.62149377E+03 E0= -.62149377E+03  d E =-.390102E-13  mag=    11.0000
   1 F= -.62236089E+03 E0= -.62236089E+03  d E =-.468944E-58  mag=    11.0000
   1 F= -.62224703E+03 E0= -.62224703E+03  d E =-.702172E-17  mag=    11.0000
   1 F= -.62239412E+03 E0= -.62239412E+03  d E =-.636994E-49  mag=    11.0000
   1 F= -.62228841E+03 E0= -.62228841E+03  d E =-.303077E-58  mag=    11.0000
   1 F= -.62242381E+03 E0= -.62242381E+03  d E =-.235319E-16  mag=    11.0000
   1 F= -.62217379E+03 E0= -.62217379E+03  d E =-.886482E-50  mag=    11.0000
   1 F= -.62246803E+03 E0= -.62246803E+03  d E =-.296507E-11  mag=    11.0000
   1 F= -.62244919E+03 E0= -.62244919E+03  d E =-.305767E-56  mag=    11.0000
   1 F= -.62237368E+03 E0= -.62237368E+03  d E =-.169669E-50  mag=    11.0000
   1 F= -.62249447E+03 E0= -.62249447E+03  d E =-.353932E-16  mag=    11.0000
   1 F= -.62247792E+03 E0= -.62247792E+03  d E =-.164919E-12  mag=    11.0000
   1 F= -.62235476E+03 E0= -.62235476E+03  d E =-.643253E-15  mag=    11.0000
   1 F= -.62251408E+03 E0= -.62251408E+03  d E =-.141426E-17  mag=    11.0000
   1 F= -.62249865E+03 E0= -.62249865E+03  d E =-.483557E-19  mag=    11.0000
   1 F= -.62245263E+03 E0= -.62245263E+03  d E =-.529386E-11  mag=    11.0000
   1 F= -.62253334E+03 E0= -.62253334E+03  d E =-.108583E-21  mag=    11.0000
   1 F= -.62250369E+03 E0= -.62250369E+03  d E =-.245351E-12  mag=    11.0000
   1 F= -.62254255E+03 E0= -.62254255E+03  d E =-.783043E-22  mag=    11.0000
   1 F= -.62249560E+03 E0= -.62249560E+03  d E =-.382101E-19  mag=    11.0000
   1 F= -.62255081E+03 E0= -.62255081E+03  d E =-.431711E-11  mag=    11.0000
   1 F= -.62250039E+03 E0= -.62250039E+03  d E =-.202649E-19  mag=    11.0000
   1 F= -.62255555E+03 E0= -.62255555E+03  d E =-.393860E-11  mag=    11.0000
   1 F= -.62251885E+03 E0= -.62251885E+03  d E =-.676478E-12  mag=    11.0000
   1 F= -.62255998E+03 E0= -.62255998E+03  d E =-.175206E-12  mag=    11.0000
   1 F= -.62254081E+03 E0= -.62254081E+03  d E =-.334908E-19  mag=    11.0000
   1 F= -.62252380E+03 E0= -.62252380E+03  d E =-.442811E-13  mag=    11.0000
   1 F= -.62244572E+03 E0= -.62244572E+03  d E =-.440270E-16  mag=    11.0000
   1 F= -.62255372E+03 E0= -.62255372E+03  d E =-.500892E-12  mag=    11.0000
   1 F= -.62246488E+03 E0= -.62246488E+03  d E =-.353041E-12  mag=    11.0000
   1 F= -.62256014E+03 E0= -.62256014E+03  d E =-.809398E-16  mag=    11.0000
   1 F= -.62335951E+03 E0= -.62335951E+03  d E =-.439721E-22  mag=    12.9998
   1 F= -.62243020E+03 E0= -.62243020E+03  d E =-.622430E+03  mag=    12.9988
   2 F= -.62341327E+03 E0= -.62341327E+03  d E =-.623413E+03  mag=    13.0001
   3 F= -.62315942E+03 E0= -.62315942E+03  d E =-.623159E+03  mag=    13.0007
   4 F= -.62349373E+03 E0= -.62349373E+03  d E =-.623494E+03  mag=    12.9997
   5 F= -.62307432E+03 E0= -.62307432E+03  d E =-.623074E+03  mag=    13.0000
   6 F= -.62355301E+03 E0= -.62355301E+03  d E =-.623553E+03  mag=    12.9999
   7 F= -.62328846E+03 E0= -.62328846E+03  d E =-.623288E+03  mag=    13.0000
   8 F= -.62357051E+03 E0= -.62357051E+03  d E =-.623571E+03  mag=    13.0000
   9 F= -.62346103E+03 E0= -.62346103E+03  d E =-.623461E+03  mag=    13.0000
  10 F= -.62352564E+03 E0= -.62352564E+03  d E =-.623526E+03  mag=    13.0000
  11 F= -.62358195E+03 E0= -.62358195E+03  d E =-.623582E+03  mag=    13.0000
  12 F= -.62349122E+03 E0= -.62349122E+03  d E =-.623491E+03  mag=    13.0000
  13 F= -.62358765E+03 E0= -.62358765E+03  d E =-.623588E+03  mag=    13.0000
  14 F= -.62353261E+03 E0= -.62353261E+03  d E =-.623533E+03  mag=    13.0000
  15 F= -.62359348E+03 E0= -.62359348E+03  d E =-.623593E+03  mag=    13.0000
  16 F= -.62358045E+03 E0= -.62358045E+03  d E =-.623580E+03  mag=    13.0000
  17 F= -.62351651E+03 E0= -.62351651E+03  d E =-.623517E+03  mag=    13.0000
  18 F= -.62360472E+03 E0= -.62360472E+03  d E =-.623605E+03  mag=    13.0000
  19 F= -.62352057E+03 E0= -.62352057E+03  d E =-.623521E+03  mag=    13.0000
  20 F= -.62361360E+03 E0= -.62361360E+03  d E =-.623614E+03  mag=    13.0000
  21 F= -.62357478E+03 E0= -.62357478E+03  d E =-.623575E+03  mag=    13.0000
  22 F= -.62361581E+03 E0= -.62361581E+03  d E =-.623616E+03  mag=    13.0000
  23 F= -.62358867E+03 E0= -.62358867E+03  d E =-.623589E+03  mag=    13.0000
  24 F= -.62360630E+03 E0= -.62360630E+03  d E =-.623606E+03  mag=    13.0000
  25 F= -.62360840E+03 E0= -.62360840E+03  d E =-.623608E+03  mag=    13.0000
  26 F= -.62359151E+03 E0= -.62359151E+03  d E =-.623592E+03  mag=    13.0000
  27 F= -.62357801E+03 E0= -.62357801E+03  d E =-.623578E+03  mag=    13.0000
   1 F= -.62357910E+03 E0= -.62357910E+03  d E =-.104513E-12  mag=    13.0000
   1 F= -.62361653E+03 E0= -.62361653E+03  d E =-.255123E-11  mag=    13.0000

       N       E                     dE             d eps       ncg     rms          rms(c)
...
DAV:   5    -0.623629182344E+03    0.17446E-01   -0.19654E-01  1268   0.132E+00    0.102E+00
DAV:   6    -0.623615498322E+03    0.13684E-01   -0.86409E-02  1368   0.110E+00    0.471E-01
DAV:   7    -0.623616651846E+03   -0.11535E-02   -0.19634E-02  1340   0.510E-01    0.401E-01
DAV:   8    -0.623616587922E+03    0.63924E-04   -0.43391E-03  1328   0.190E-01    0.242E-01
DAV:   9    -0.623616456767E+03    0.13116E-03   -0.22796E-03  1248   0.150E-01    0.139E-01
DAV:  10    -0.623616530895E+03   -0.74128E-04   -0.10468E-03   880   0.897E-02
   1 F= -.62361653E+03 E0= -.62361653E+03  d E =-.255123E-11  mag=    13.0000

  free  energy   TOTEN  =      -623.61653089 eV
  energy  without entropy=     -623.61653089  energy(sigma->0) =     -623.61653089
```

With the other k-point the same atoms gave this.

```
   1 F= -.62363467E+03 E0= -.62363467E+03  d E =-.631088E-12  mag=    13.0001
```

Among the native defects, the two relaxed states gave these values.

| State | E_defect − E_perfect (eV) | Far atoms' constant (V) | E_corr (eV) | E_f against the pure elements, at E_F = 0 (eV) |
|---|---|---|---|---|
| Mn-on-N antisite at 0 | −6.310 | 0.000 | 0.000 | −2.28 |
| N-on-Mn antisite at 0 | 11.952 | 0.000 | 0.000 | 7.93 |

The pair's cell lies −623.6165 − (−627.8584) = 4.242 eV from the perfect one, and its largest force ended at 0.216 eV/Å. The last 30 of those steps, a run of their own, and the second sampling of k took 80 min of wall time on 16 CPU cores. Far apart the two are cheapest at charges 0 and 0, where they cost (−6.310) + (0.000) + (11.952) + (0.000) = 5.641 eV, counting each one's difference and its correction. Their binding energy is 5.641 − (4.242) = 1.40 ± 0.04 eV, where a positive value means that they attract. The error bar covers the k-points, the corrections and the three relaxations, and leaves out strain between images and the functional. An exchange adds and removes nothing, so the pair costs 4.24 eV under any conditions.

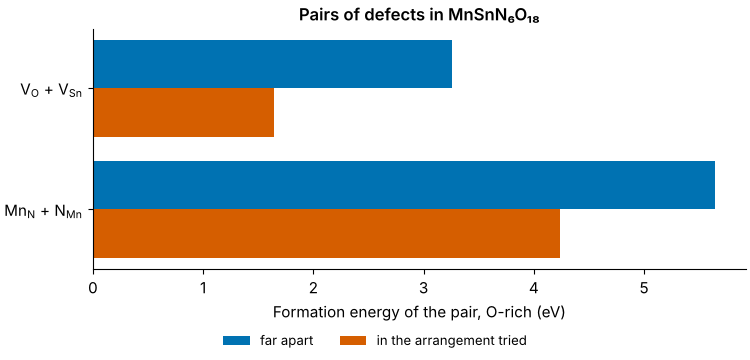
Each neutral pair's formation energy with its two defects far apart, and with the second on the nearest site of its kind to the first one's chosen site, which needn't be the closest pair in the crystal. The difference is their binding energy. A subscript is the site. The condition matters only to a pair of vacancies.

One arrangement of each pair was tried: the first defect on its chosen site, and the second on the nearest to that, which needn't be its own best. Another may bind more strongly.
